# The orderings of Ra2HoIn2I13 on framework F1

The nominal charges in Ra2HoIn2I13 are Ra +2, Ho +3, In +3 and I -1. This lists ways in which its elements can be arranged on one framework, each relaxed, atoms and cell together. These energies come from the open learned potential PET-MAD (pet-mad-s v1.6.0), an open potential that learned r²SCAN, not from DFT, and are for static structures at zero pressure.

Framework F1 was taken from state S3. In its cell of 36 atoms, Ho and Ra share sites, which gives 15 arrangements. With the shared sites taken as alike it has space group P1, and 1 symmetry operations map the cell on itself. Symmetry leaves 15 distinct ones, and all were relaxed. In 9 the atoms left the framework as they relaxed.

The mean cell, in Å and degrees: a 11.835, b 12.373, c 14.040, α 95.9, β 103.1, γ 106.0
Its other atoms, in fractional coordinates:
In 0.717 0.288 0.440
In 0.924 0.188 0.057
In 0.161 0.742 0.951
In 0.518 0.731 0.583
I 0.287 0.622 0.596
I 0.884 0.871 0.565
I 0.262 0.284 0.416
I 0.038 0.263 0.631
I 0.882 0.793 0.290
I 0.649 0.247 0.609
I 0.932 0.252 0.878
I 0.876 0.500 0.444
I 0.987 0.348 0.218
I 0.276 0.051 0.633
I 0.753 0.093 0.355
I 0.937 0.729 0.823
I 0.608 0.549 0.554
I 0.698 0.036 0.034
I 0.343 0.480 0.181
I 0.571 0.574 0.838
I 0.528 0.764 0.109
I 0.346 0.270 0.900
I 0.110 0.724 0.130
I 0.511 0.788 0.398
I 0.316 0.939 0.927
I 0.649 0.896 0.745
I 0.694 0.496 0.112
I 0.210 0.550 0.871
I 0.530 0.300 0.289
I 0.071 0.044 0.077
The shared sites:
1 0.040 0.059 0.433
2 0.348 0.351 0.658
3 0.061 0.038 0.785
4 0.447 0.519 0.007
5 0.801 0.783 0.033
6 0.632 0.586 0.319

Each line gives the elements on the shared sites in that order, the space group before relaxing if it isn't P1, the number of arrangements that symmetry makes the same as this one, the relaxed volume in Å³/atom, and the energy in meV per atom above the lowest state of Ra2HoIn2I13 that the search found. 

Ra Ra Ra Ho Ho Ra, ×1, 51.52, +23.9
Ra Ho Ra Ho Ra Ra, ×1, 52.55, +24.3
Ra Ho Ra Ra Ho Ra, ×1, 52.40, +27.8, left the framework
Ra Ho Ra Ra Ra Ho, ×1, 56.08, +20.1, left the framework
Ho Ra Ho Ra Ra Ra, ×1, 50.56, +19.2, left the framework
Ra Ra Ra Ho Ra Ho, ×1, 52.87, +31.8
Ra Ra Ra Ra Ho Ho, ×1, 49.62, +13.5, left the framework
Ra Ho Ho Ra Ra Ra, ×1, 52.57, +29.7, left the framework
Ra Ra Ho Ho Ra Ra, ×1, 53.34, +23.3
Ho Ra Ra Ra Ra Ho, ×1, 50.17, +15.0, left the framework
Ra Ra Ho Ra Ho Ra, ×1, 52.66, +29.1, left the framework
Ho Ra Ra Ra Ho Ra, ×1, 51.03, +16.7, left the framework
Ho Ra Ra Ho Ra Ra, ×1, 50.48, +0.8
Ra Ra Ho Ra Ra Ho, ×1, 51.61, +34.1, left the framework
Ho Ho Ra Ra Ra Ra, ×1, 51.17, +30.5

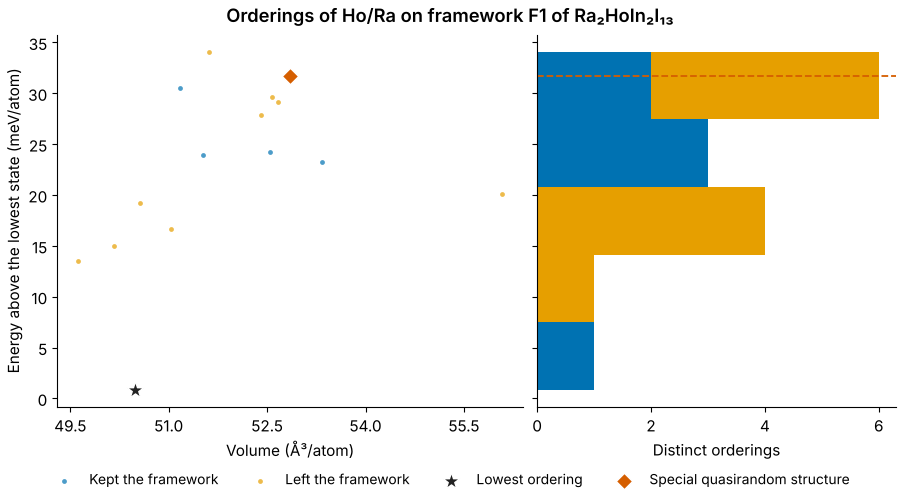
The 15 distinct orderings of Ho/Ra in the 36-atom cell of framework F1 lie from +0.8 to +34.1 meV/atom once relaxed. The special quasirandom structure lies at +31.7. The mean over all arrangements is +22.7. In 9 the atoms left the framework.
